# Inelastic neutron scattering: SmMgScInF11, polymorph F1

The nominal charges in SmMgScInF11 are Sm +3, Mg +2, Sc +3, In +3 and F -1.

The phonons here are calculated in the learned interatomic potential that was used for the structure search.

A neutron that creates a phonon loses that phonon's energy, so the scattering at each momentum transfer Q maps the spectrum. For one mode of angular frequency ω and eigenvector e, the strength is |Σ b·exp(−Q·U·Q/2)·(Q·e)/√m|²·(n + 1)·ħ/(2ω). Σ runs over the primitive cell's N atoms, b is the natural element's coherent scattering length in pymatgen's table, U the atom's mean square displacement, m its mass and n the mode's occupation. The dynamical matrix is taken at Q with the atoms' positions in its phases, so e already holds the phase factor through which the atoms interfere. S(Q, E) is the sum of the strengths in an energy bin, averaged over the directions of Q, and divided by N and by the bin's width. Modes under 0.1 THz are left out.

Polymorph F1's values are those of ordering F1-1 (C2/c, 60 atoms) alone. It stands for 100% of the weight at 300 K, which is its own and that of any other orderings that weren't calculated and are assigned to it. It is periodic, so disorder among the sites isn't included.

## Polymorph F1

The phonons are the learned potential's, from a supercell of 3360 atoms. In each of 40 shells of Q, 0.25 1/Å thick, 100 vectors were drawn at random. The table gives S(Q, E) in thousandths of fm² per meV and atom, averaged over ranges of Q in 1/Å. Empty rows are skipped. Below the optical modes the scattering comes from few of the vectors, and is the least sure. Warming fills the low modes, but its thermal factor also weakens every one-phonon line, so the warm spectrum can lie under the cold one at high energies.

| Energy (meV) | 20 K, Q 0 to 2 | 20 K, Q 2 to 4 | 20 K, Q 4 to 6 | 20 K, Q 6 to 8 | 20 K, Q 8 to 10 | 300 K, Q 2 to 10 |
| --- | --- | --- | --- | --- | --- | --- |
| 0.0 to 2.1 | 0.1 | 1.8 | 2.1 | 6.4 | 7.1 | 33.7 |
| 2.1 to 4.2 | 0.4 | 4.4 | 13.0 | 16.9 | 43.3 | 93.9 |
| 4.2 to 6.4 | 0.7 | 15.5 | 31.1 | 64.2 | 94.3 | 163.6 |
| 6.4 to 8.5 | 1.2 | 25.7 | 62.3 | 111.2 | 153.0 | 216.8 |
| 8.5 to 10.6 | 1.5 | 30.4 | 66.8 | 123.5 | 182.1 | 199.8 |
| 10.6 to 12.7 | 1.9 | 31.8 | 79.2 | 137.2 | 192.4 | 181.1 |
| 12.7 to 14.8 | 2.7 | 38.9 | 94.1 | 166.1 | 231.8 | 195.1 |
| 14.8 to 16.9 | 2.9 | 36.9 | 85.4 | 163.1 | 218.4 | 169.0 |
| 16.9 to 19.1 | 3.8 | 38.4 | 93.9 | 169.3 | 231.4 | 160.7 |
| 19.1 to 21.2 | 4.4 | 40.4 | 97.3 | 176.0 | 243.0 | 157.4 |
| 21.2 to 23.3 | 3.6 | 30.6 | 77.8 | 135.2 | 190.1 | 115.5 |
| 23.3 to 25.4 | 2.7 | 20.4 | 48.2 | 86.8 | 131.5 | 72.0 |
| 25.4 to 27.5 | 2.2 | 16.4 | 37.3 | 71.0 | 95.9 | 54.5 |
| 27.5 to 29.6 | 3.1 | 21.1 | 49.4 | 93.2 | 129.3 | 72.0 |
| 29.6 to 31.8 | 1.9 | 13.2 | 31.7 | 57.5 | 85.5 | 45.5 |
| 31.8 to 33.9 | 2.2 | 19.2 | 43.3 | 83.4 | 116.9 | 62.4 |
| 33.9 to 36.0 | 2.1 | 15.5 | 38.4 | 71.4 | 102.5 | 52.9 |
| 36.0 to 38.1 | 1.6 | 13.0 | 32.3 | 61.1 | 86.9 | 45.1 |
| 38.1 to 40.2 | 1.4 | 11.3 | 28.3 | 49.6 | 70.1 | 36.4 |
| 40.2 to 42.3 | 1.0 | 8.6 | 20.8 | 39.1 | 55.8 | 27.9 |
| 42.3 to 44.5 | 1.0 | 9.3 | 23.3 | 45.0 | 64.3 | 31.3 |
| 44.5 to 46.6 | 1.2 | 8.8 | 21.0 | 41.3 | 59.6 | 28.8 |
| 46.6 to 48.7 | 1.7 | 12.5 | 31.6 | 58.3 | 90.7 | 41.0 |
| 48.7 to 50.8 | 1.1 | 7.6 | 19.6 | 36.2 | 52.7 | 24.7 |
| 50.8 to 52.9 | 1.2 | 7.1 | 20.9 | 35.3 | 53.1 | 24.3 |
| 52.9 to 55.0 | 1.7 | 8.0 | 23.7 | 41.1 | 60.0 | 27.4 |
| 55.0 to 57.2 | 1.3 | 5.8 | 17.6 | 29.3 | 42.4 | 19.5 |
| 57.2 to 59.3 | 1.4 | 6.1 | 17.2 | 29.2 | 45.8 | 20.1 |
| 59.3 to 61.4 | 1.2 | 4.3 | 13.1 | 21.1 | 36.1 | 15.1 |
| 61.4 to 63.5 | 0.9 | 3.0 | 9.7 | 15.1 | 24.5 | 10.5 |
| 63.5 to 65.6 | 0.6 | 2.3 | 6.5 | 10.1 | 17.7 | 7.3 |
| 65.6 to 67.7 | 1.1 | 3.7 | 12.3 | 19.3 | 31.3 | 12.8 |
| 67.7 to 69.9 | 0.9 | 3.1 | 9.1 | 14.7 | 24.7 | 9.7 |
| 69.9 to 72.0 | 0.8 | 2.8 | 7.6 | 12.4 | 19.9 | 8.0 |
| 72.0 to 74.1 | 0.7 | 2.3 | 6.9 | 11.3 | 18.2 | 7.0 |
| 74.1 to 76.2 | 0.8 | 2.7 | 7.8 | 14.1 | 23.0 | 8.6 |
| 76.2 to 78.3 | 0.5 | 1.8 | 6.1 | 8.5 | 16.3 | 6.0 |
| 78.3 to 80.4 | 0.2 | 0.8 | 3.0 | 4.0 | 7.4 | 2.8 |
| 80.4 to 82.6 | 0.0 | 0.2 | 0.2 | 0.4 | 0.6 | 0.2 |

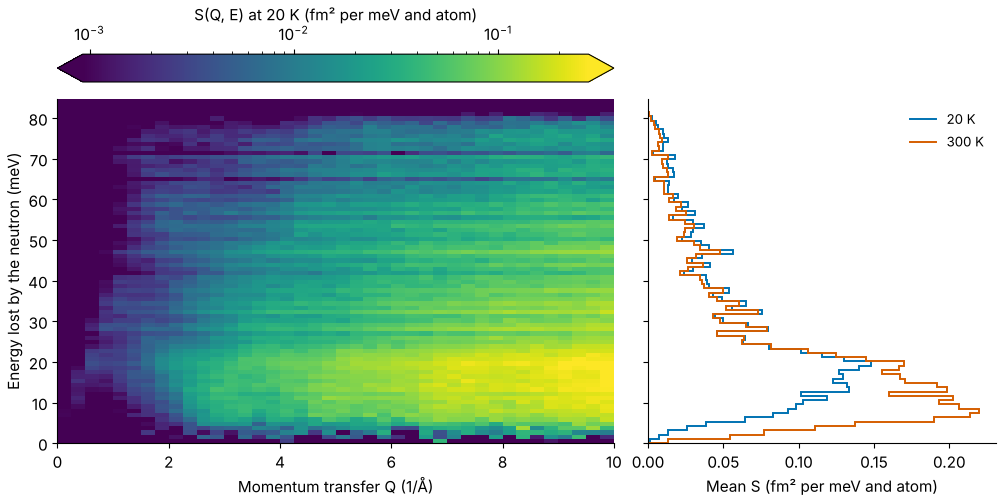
The coherent one-phonon scattering by a powder of F1 at 20 K (left, on a logarithmic scale), and its mean over Q from 2 to 10 1/Å at two temperatures (right). The speckle comes from sampling 100 vectors in each shell of Q.

These are the peaks of the mean spectrum at 20 K. A peak is a bin, 1.06 meV wide, that stands over three combined standard errors above the dip between it and any higher one. The search starts after the first bin that lies wholly above 0.1 THz, and at most the ten highest are listed.

| Energy (meV) | THz | S (fm² per meV and atom) | Standard error of S over ten batches of directions |
| --- | --- | --- | --- |
| 11.1 | 2.69 | 0.1186 | ±0.0020 |
| 13.2 | 3.20 | 0.1335 | ±0.0018 |
| 19.6 | 4.73 | 0.1483 | ±0.0014 |
| 28.0 | 6.78 | 0.0799 | ±0.0009 |
| 32.3 | 7.81 | 0.0758 | ±0.0009 |
| 34.4 | 8.32 | 0.0649 | ±0.0010 |
| 37.6 | 9.08 | 0.0539 | ±0.0008 |
| 43.9 | 10.62 | 0.0411 | ±0.0006 |
| 47.1 | 11.39 | 0.0563 | ±0.0007 |
| 53.4 | 12.92 | 0.0368 | ±0.0007 |

## Limits

As a test, six supercells were drawn from the harmonic phonons' own distribution of displacements, with zero-point motion. This is the rms force that the harmonic constants miss in them, as a share of the whole, at the first of 100, 300 and 600 K where it passes 40%. The test's supercell is smaller than the phonons', and has harmonic constants of its own. A large share need not shift an element's mean frequency much.

| T (K) | All atoms of F1 | F | Mg | Sc | In | Sm |
| --- | --- | --- | --- | --- | --- | --- |
| 600 | 37% | 36% | 46% | 32% | 38% | 35% |

The bars cover the sampling alone. Incoherent scattering, absorption, scattering by several phonons and the modes' widths are left out, as is which Q and E an instrument can reach. For Mg in F1 46% of the rms force isn't harmonic at 600 K, so that element's motion is rough from there. No separate long-range electric term is added to the phonons, so the splitting of longitudinal from transverse optical modes is missing at Γ and rough near it. Neutrons are strongly absorbed by natural In and Sm, and that absorption is left out. The scattering length of Sm is complex and depends on energy, and one real number is used for it.
